# The melt: density, structure, diffusion and viscosity: Li5H2NO2, polymorph S26

The nominal charges in Li5H2NO2 are Li +1, H +1, N -3 and O -2.

Classical molecular dynamics of the melt in a learned interatomic potential, with diffusion from mean squared displacements and viscosity from the Green–Kubo relation. A melt has no memory of a polymorph, so this holds for the composition. The box holds 360 atoms for 41 ps, so the melt cannot part into two liquids or lose a gas as a real one might, and diffusion in so small a box is somewhat too slow. The nuclei are classical, and the potential has no explicit electrons.

A box of 360 atoms was melted at 1787 K and drawn out into a cube. Copies were run at 1.05, 1.2 and 1.35 times 1280 K, from which a slab of polymorph S26 showed signs of melting beside its melt in the runs on the crystal. The melting point may lie well below that. Each settled for 6 ps and was measured for 10 ps at zero pressure, and then ran for 25 ps at its mean volume with a weak thermostat. The time step was 0.8 fs.

A run is left out if it swelled to over 2.5 times the volume of the crystal at rest, as when something boils off, or if its volume drifted steadily by over 6% from the first three tenths of the measured stretch to the last three. So is any run hotter than one that swelled.

| T (K) | Volume over the crystal's | Drift (%) | Kept |
| --- | --- | --- | --- |
| 1340 | 1.39 ± 0.02 | -0.8 | yes |
| 1540 | 1.41 ± 0.02 | -0.6 | yes |
| 1730 | 1.48 ± 0.02 | 2.8 | yes |

## Density and heat capacity

The enthalpy is measured from the crystal at rest, whose volume is 7.74 Å³ per atom. Errors are from five blocks, and are doubled, since a melt's blocks are correlated. The density is 1.66054 × 8.272/V, where 8.272 is the mean atomic mass.

| T set (K) | T found (K) | Enthalpy (meV/atom) | V (Å³/atom) | Density (g/cm³) |
| --- | --- | --- | --- | --- |
| 1340 | 1364 | 516.1 ± 7.7 | 10.73 ± 0.19 | 1.280 ± 0.023 |
| 1540 | 1526 | 569.1 ± 6.2 | 10.93 ± 0.12 | 1.257 ± 0.013 |
| 1730 | 1721 | 642.1 ± 13.1 | 11.46 ± 0.14 | 1.198 ± 0.015 |

A melt that is still settling, or boiling, shows a drift. These are successive tenths of each measured stretch, as the enthalpy and V.

| Tenth | 1340 K | 1540 K | 1730 K |
| --- | --- | --- | --- |
| 1 | 510.6, 10.79 | 574.9, 11.24 | 652.1, 11.21 |
| 2 | 509.8, 10.67 | 579.2, 10.98 | 652.9, 11.16 |
| 3 | 518.7, 10.57 | 555.6, 10.88 | 632.1, 11.36 |
| 4 | 521.4, 10.78 | 562.8, 10.89 | 631.5, 11.61 |
| 5 | 524.6, 11.02 | 564.2, 10.62 | 650.2, 11.70 |
| 6 | 521.2, 10.95 | 574.1, 10.90 | 653.2, 11.44 |
| 7 | 525.0, 10.69 | 565.7, 10.92 | 654.7, 11.49 |
| 8 | 521.7, 10.98 | 566.8, 11.08 | 651.2, 11.57 |
| 9 | 507.2, 10.37 | 566.9, 10.80 | 629.9, 11.79 |
| 10 | 500.7, 10.44 | 580.4, 11.01 | 612.9, 11.30 |

A straight line's slope is Σ (T − T̄) y / Σ (T − T̄)², with the temperatures found, and its error is from the points' errors or their scatter, whichever is larger. With y = ln V the expansion is 12.02/63906 = 188 ± 60 × 10⁻⁶/K, and with y the enthalpy the heat capacity is 22596/63906 = 0.3536 meV/K per atom, or 4.10 ± 0.50 k.

## Structure

g(r) is the density of one element's atoms at a distance r from another's, over their mean density. It was gathered in steps of 0.05 Å, and is printed in steps of 0.1 Å from the first that isn't empty.

At 1340 K:

| r (Å) | H–H | H–Li | H–N | H–O | Li–Li | Li–N | Li–O | N–N | N–O | O–O |
| --- | --- | --- | --- | --- | --- | --- | --- | --- | --- | --- |
| 0.85 | 0 | 0 | 0.27 | 0.24 | 0 | 0 | 0 | 0 | 0 | 0 |
| 0.95 | 0 | 0 | 22.34 | 2.11 | 0 | 0 | 0 | 0 | 0 | 0 |
| 1.05 | 0 | 0 | 42.60 | 0.92 | 0 | 0 | 0 | 0 | 0 | 0 |
| 1.15 | 0 | 0 | 8.36 | 0.06 | 0 | 0 | 0 | 0 | 0 | 0 |
| 1.25 | 0.17 | 0 | 0.35 | 0.01 | 0 | 0 | 0 | 0 | 0 | 0 |
| 1.35 | 0.84 | 0.01 | 0.02 | 0.02 | 0 | 0 | 0 | 0 | 0 | 0 |
| 1.45 | 2.85 | 0.01 | 0 | 0 | 0 | 0 | 0.01 | 0 | 0 | 0 |
| 1.55 | 4.68 | 0.11 | 0 | 0 | 0 | 0.02 | 0.33 | 0 | 0 | 0 |
| 1.65 | 4.17 | 0.23 | 0.01 | 0.02 | 0 | 0.13 | 1.92 | 0 | 0 | 0 |
| 1.75 | 2.15 | 0.43 | 0.01 | 0.05 | 0.03 | 0.59 | 4.22 | 0 | 0 | 0 |
| 1.85 | 0.99 | 0.65 | 0.04 | 0.10 | 0.09 | 1.41 | 5.09 | 0 | 0 | 0 |
| 1.95 | 0.60 | 0.87 | 0.08 | 0.10 | 0.25 | 2.25 | 4.39 | 0 | 0 | 0 |
| 2.05 | 0.65 | 0.95 | 0.17 | 0.14 | 0.54 | 2.22 | 3.11 | 0 | 0 | 0 |
| 2.15 | 0.80 | 1.10 | 0.26 | 0.18 | 0.93 | 1.97 | 2.12 | 0 | 0 | 0 |
| 2.25 | 0.79 | 1.16 | 0.29 | 0.26 | 1.27 | 1.60 | 1.42 | 0 | 0 | 0 |
| 2.35 | 0.75 | 1.15 | 0.42 | 0.30 | 1.54 | 1.22 | 0.98 | 0 | 0 | 0 |
| 2.45 | 0.87 | 1.19 | 0.54 | 0.36 | 1.64 | 0.95 | 0.74 | 0 | 0 | 0.01 |
| 2.55 | 0.99 | 1.21 | 0.68 | 0.39 | 1.68 | 0.84 | 0.55 | 0.02 | 0.01 | 0.03 |
| 2.65 | 0.94 | 1.16 | 0.73 | 0.46 | 1.65 | 0.65 | 0.44 | 0.04 | 0.07 | 0.14 |
| 2.75 | 1.01 | 1.15 | 0.90 | 0.57 | 1.54 | 0.62 | 0.43 | 0.07 | 0.19 | 0.39 |
| 2.85 | 0.92 | 1.06 | 1.04 | 0.65 | 1.47 | 0.59 | 0.40 | 0.22 | 0.39 | 0.85 |
| 2.95 | 1.00 | 0.98 | 1.08 | 0.69 | 1.33 | 0.57 | 0.39 | 0.50 | 0.65 | 1.62 |
| 3.05 | 0.94 | 0.92 | 1.10 | 0.89 | 1.25 | 0.63 | 0.42 | 1.00 | 1.16 | 2.21 |
| 3.15 | 1.07 | 0.85 | 1.23 | 0.91 | 1.18 | 0.66 | 0.48 | 1.20 | 1.42 | 2.64 |
| 3.25 | 1.08 | 0.77 | 1.19 | 1.01 | 1.09 | 0.64 | 0.50 | 1.57 | 1.80 | 2.87 |
| 3.35 | 1.18 | 0.74 | 1.16 | 1.08 | 1.07 | 0.60 | 0.61 | 1.70 | 1.97 | 2.82 |
| 3.45 | 1.22 | 0.74 | 1.22 | 1.13 | 1.04 | 0.73 | 0.71 | 1.92 | 2.03 | 2.56 |
| 3.55 | 1.11 | 0.77 | 1.28 | 1.23 | 1.02 | 0.76 | 0.81 | 1.97 | 2.09 | 2.16 |
| 3.65 | 1.15 | 0.75 | 1.36 | 1.23 | 0.96 | 0.78 | 0.92 | 2.11 | 1.89 | 1.71 |
| 3.75 | 1.14 | 0.79 | 1.28 | 1.38 | 0.95 | 0.90 | 1.06 | 1.93 | 1.60 | 1.44 |
| 3.85 | 1.16 | 0.81 | 1.35 | 1.31 | 0.91 | 0.92 | 1.17 | 1.62 | 1.39 | 1.11 |
| 3.95 | 1.22 | 0.91 | 1.31 | 1.40 | 0.85 | 0.98 | 1.25 | 1.62 | 1.18 | 0.93 |
| 4.05 | 1.18 | 0.91 | 1.28 | 1.35 | 0.83 | 1.03 | 1.33 | 1.33 | 1.13 | 0.75 |
| 4.15 | 1.13 | 0.96 | 1.37 | 1.24 | 0.82 | 1.09 | 1.32 | 1.14 | 0.90 | 0.61 |
| 4.25 | 1.14 | 1.00 | 1.29 | 1.14 | 0.83 | 1.14 | 1.33 | 1.03 | 0.77 | 0.57 |
| 4.35 | 1.15 | 1.03 | 1.20 | 1.06 | 0.85 | 1.15 | 1.30 | 1.06 | 0.78 | 0.50 |
| 4.45 | 1.06 | 1.03 | 1.08 | 1.00 | 0.86 | 1.16 | 1.27 | 0.87 | 0.66 | 0.49 |
| 4.55 | 1.07 | 1.08 | 1.04 | 0.90 | 0.91 | 1.14 | 1.23 | 0.87 | 0.65 | 0.48 |
| 4.65 | 1.07 | 1.08 | 1.03 | 0.83 | 0.94 | 1.10 | 1.20 | 0.84 | 0.61 | 0.50 |
| 4.75 | 1.06 | 1.09 | 0.94 | 0.82 | 0.98 | 1.09 | 1.15 | 0.78 | 0.60 | 0.56 |
| 4.85 | 1.04 | 1.09 | 0.86 | 0.75 | 1.01 | 1.10 | 1.11 | 0.71 | 0.65 | 0.59 |
| 4.95 | 0.98 | 1.08 | 0.84 | 0.78 | 1.06 | 1.05 | 1.07 | 0.76 | 0.64 | 0.69 |
| 5.05 | 0.93 | 1.08 | 0.84 | 0.76 | 1.06 | 1.10 | 1.02 | 0.72 | 0.67 | 0.76 |
| 5.15 | 0.92 | 1.09 | 0.87 | 0.76 | 1.06 | 1.05 | 0.99 | 0.80 | 0.70 | 0.81 |
| 5.25 | 0.94 | 1.06 | 0.88 | 0.81 | 1.09 | 1.05 | 0.97 | 0.67 | 0.78 | 0.89 |
| 5.35 | 0.87 | 1.04 | 0.83 | 0.84 | 1.10 | 1.03 | 0.94 | 0.84 | 0.86 | 0.95 |
| 5.45 | 0.88 | 1.03 | 0.86 | 0.89 | 1.09 | 0.99 | 0.89 | 0.74 | 0.91 | 1.09 |
| 5.55 | 0.89 | 1.01 | 0.88 | 0.90 | 1.08 | 0.98 | 0.86 | 0.88 | 0.95 | 1.13 |
| 5.65 | 0.91 | 0.99 | 0.83 | 0.94 | 1.06 | 0.95 | 0.84 | 0.99 | 1.02 | 1.27 |
| 5.75 | 0.91 | 0.97 | 0.92 | 0.98 | 1.07 | 0.90 | 0.84 | 0.91 | 1.10 | 1.24 |
| 5.85 | 0.94 | 0.98 | 0.94 | 1.01 | 1.06 | 0.92 | 0.86 | 0.96 | 1.09 | 1.33 |
| 5.95 | 0.94 | 0.96 | 0.96 | 1.05 | 1.04 | 0.92 | 0.85 | 1.08 | 1.20 | 1.30 |

At 1540 K:

| r (Å) | H–H | H–Li | H–N | H–O | Li–Li | Li–N | Li–O | N–N | N–O | O–O |
| --- | --- | --- | --- | --- | --- | --- | --- | --- | --- | --- |
| 0.85 | 0 | 0 | 0.80 | 0.45 | 0 | 0 | 0 | 0 | 0 | 0 |
| 0.95 | 0 | 0 | 21.49 | 3.44 | 0 | 0 | 0 | 0 | 0 | 0 |
| 1.05 | 0 | 0 | 40.12 | 1.43 | 0 | 0 | 0 | 0 | 0 | 0 |
| 1.15 | 0.03 | 0 | 8.59 | 0.16 | 0 | 0 | 0 | 0 | 0 | 0 |
| 1.25 | 0.20 | 0 | 0.52 | 0.03 | 0 | 0 | 0 | 0 | 0 | 0 |
| 1.35 | 0.77 | 0.01 | 0.04 | 0.02 | 0 | 0 | 0 | 0 | 0 | 0 |
| 1.45 | 2.57 | 0.03 | 0.02 | 0 | 0 | 0 | 0.03 | 0 | 0 | 0 |
| 1.55 | 4.07 | 0.16 | 0.01 | 0.04 | 0 | 0.02 | 0.40 | 0 | 0 | 0 |
| 1.65 | 3.82 | 0.29 | 0.03 | 0.04 | 0.01 | 0.23 | 2.14 | 0 | 0 | 0 |
| 1.75 | 2.02 | 0.49 | 0.04 | 0.10 | 0.03 | 0.81 | 3.99 | 0 | 0 | 0 |
| 1.85 | 1.03 | 0.72 | 0.08 | 0.08 | 0.13 | 1.61 | 4.66 | 0 | 0 | 0 |
| 1.95 | 0.58 | 0.92 | 0.09 | 0.13 | 0.27 | 2.25 | 4.00 | 0 | 0 | 0 |
| 2.05 | 0.71 | 1.11 | 0.17 | 0.20 | 0.53 | 2.20 | 2.92 | 0 | 0 | 0 |
| 2.15 | 0.71 | 1.17 | 0.23 | 0.27 | 0.87 | 1.92 | 2.15 | 0 | 0 | 0 |
| 2.25 | 0.77 | 1.21 | 0.29 | 0.28 | 1.19 | 1.61 | 1.44 | 0 | 0 | 0 |
| 2.35 | 0.78 | 1.25 | 0.45 | 0.34 | 1.41 | 1.34 | 1.02 | 0 | 0 | 0.01 |
| 2.45 | 0.78 | 1.29 | 0.61 | 0.41 | 1.56 | 1.10 | 0.78 | 0 | 0.01 | 0.02 |
| 2.55 | 0.75 | 1.25 | 0.60 | 0.51 | 1.60 | 0.82 | 0.61 | 0.02 | 0.03 | 0.08 |
| 2.65 | 0.82 | 1.22 | 0.73 | 0.52 | 1.60 | 0.79 | 0.49 | 0.04 | 0.10 | 0.16 |
| 2.75 | 0.88 | 1.12 | 0.88 | 0.62 | 1.53 | 0.67 | 0.47 | 0.13 | 0.22 | 0.46 |
| 2.85 | 1.02 | 1.08 | 0.89 | 0.73 | 1.42 | 0.66 | 0.42 | 0.31 | 0.45 | 0.91 |
| 2.95 | 0.99 | 1.00 | 1.03 | 0.78 | 1.36 | 0.62 | 0.44 | 0.59 | 0.79 | 1.51 |
| 3.05 | 1.09 | 0.89 | 1.07 | 0.88 | 1.20 | 0.60 | 0.45 | 0.96 | 1.20 | 1.94 |
| 3.15 | 1.06 | 0.86 | 1.13 | 0.93 | 1.20 | 0.62 | 0.50 | 1.04 | 1.50 | 2.37 |
| 3.25 | 1.11 | 0.81 | 1.18 | 1.01 | 1.08 | 0.65 | 0.55 | 1.58 | 1.84 | 2.72 |
| 3.35 | 1.09 | 0.76 | 1.15 | 1.07 | 1.08 | 0.64 | 0.62 | 1.78 | 1.91 | 2.67 |
| 3.45 | 1.08 | 0.76 | 1.24 | 1.19 | 1.04 | 0.69 | 0.72 | 1.88 | 1.95 | 2.33 |
| 3.55 | 1.09 | 0.78 | 1.34 | 1.17 | 1.02 | 0.74 | 0.78 | 2.07 | 1.84 | 1.97 |
| 3.65 | 1.23 | 0.79 | 1.39 | 1.29 | 0.99 | 0.79 | 0.91 | 1.98 | 1.83 | 1.80 |
| 3.75 | 1.19 | 0.80 | 1.38 | 1.28 | 0.96 | 0.85 | 1.01 | 1.80 | 1.63 | 1.49 |
| 3.85 | 1.19 | 0.85 | 1.33 | 1.32 | 0.93 | 0.89 | 1.09 | 1.69 | 1.34 | 1.16 |
| 3.95 | 1.20 | 0.87 | 1.39 | 1.34 | 0.90 | 0.94 | 1.16 | 1.66 | 1.17 | 1.02 |
| 4.05 | 1.16 | 0.91 | 1.34 | 1.27 | 0.84 | 1.03 | 1.26 | 1.39 | 1.07 | 0.84 |
| 4.15 | 1.22 | 0.93 | 1.34 | 1.19 | 0.84 | 1.05 | 1.31 | 1.14 | 0.90 | 0.74 |
| 4.25 | 1.17 | 0.99 | 1.30 | 1.14 | 0.84 | 1.13 | 1.30 | 1.17 | 0.81 | 0.68 |
| 4.35 | 1.14 | 1.04 | 1.16 | 1.03 | 0.87 | 1.12 | 1.25 | 1.12 | 0.77 | 0.61 |
| 4.45 | 1.10 | 1.04 | 1.15 | 0.98 | 0.89 | 1.16 | 1.24 | 0.96 | 0.70 | 0.59 |
| 4.55 | 1.13 | 1.05 | 1.07 | 0.90 | 0.90 | 1.17 | 1.23 | 0.93 | 0.66 | 0.59 |
| 4.65 | 1.10 | 1.06 | 1.04 | 0.86 | 0.94 | 1.09 | 1.21 | 0.83 | 0.61 | 0.57 |
| 4.75 | 1.04 | 1.07 | 0.98 | 0.81 | 0.96 | 1.13 | 1.19 | 0.80 | 0.67 | 0.61 |
| 4.85 | 0.99 | 1.11 | 0.91 | 0.80 | 0.99 | 1.10 | 1.10 | 0.81 | 0.63 | 0.62 |
| 4.95 | 0.97 | 1.11 | 0.93 | 0.76 | 1.02 | 1.09 | 1.08 | 0.70 | 0.67 | 0.66 |
| 5.05 | 0.97 | 1.08 | 0.87 | 0.78 | 1.05 | 1.05 | 1.04 | 0.79 | 0.69 | 0.73 |
| 5.15 | 1.03 | 1.05 | 0.86 | 0.78 | 1.06 | 1.05 | 1.02 | 0.79 | 0.73 | 0.82 |
| 5.25 | 1.01 | 1.06 | 0.89 | 0.82 | 1.06 | 1.06 | 0.99 | 0.87 | 0.80 | 0.88 |
| 5.35 | 0.91 | 1.03 | 0.84 | 0.85 | 1.07 | 0.99 | 0.97 | 0.80 | 0.82 | 0.93 |
| 5.45 | 0.97 | 1.00 | 0.88 | 0.86 | 1.07 | 1.01 | 0.93 | 0.84 | 0.83 | 1.05 |
| 5.55 | 0.90 | 1.00 | 0.94 | 0.90 | 1.08 | 0.96 | 0.91 | 0.88 | 0.93 | 1.10 |
| 5.65 | 0.92 | 0.99 | 0.92 | 0.89 | 1.05 | 0.95 | 0.89 | 0.89 | 0.98 | 1.16 |
| 5.75 | 0.93 | 0.98 | 0.91 | 0.97 | 1.06 | 0.93 | 0.87 | 0.98 | 1.05 | 1.26 |
| 5.85 | 0.97 | 0.97 | 0.95 | 1.01 | 1.06 | 0.90 | 0.87 | 0.99 | 1.09 | 1.23 |
| 5.95 | 0.97 | 0.97 | 1.00 | 1.02 | 1.05 | 0.89 | 0.88 | 1.06 | 1.13 | 1.23 |

At 1730 K:

| r (Å) | H–H | H–Li | H–N | H–O | Li–Li | Li–N | Li–O | N–N | N–O | O–O |
| --- | --- | --- | --- | --- | --- | --- | --- | --- | --- | --- |
| 0.85 | 0 | 0 | 0.63 | 0.62 | 0 | 0 | 0 | 0 | 0 | 0 |
| 0.95 | 0 | 0 | 21.29 | 3.69 | 0 | 0 | 0 | 0 | 0 | 0 |
| 1.05 | 0 | 0 | 39.10 | 2.04 | 0 | 0 | 0 | 0 | 0 | 0 |
| 1.15 | 0.01 | 0 | 10.52 | 0.30 | 0 | 0 | 0 | 0 | 0 | 0 |
| 1.25 | 0.23 | 0 | 1.05 | 0.01 | 0 | 0 | 0 | 0 | 0 | 0 |
| 1.35 | 1.03 | 0.01 | 0.05 | 0.01 | 0 | 0 | 0 | 0 | 0 | 0 |
| 1.45 | 2.19 | 0.05 | 0 | 0.01 | 0 | 0 | 0.04 | 0 | 0 | 0 |
| 1.55 | 3.93 | 0.17 | 0.01 | 0.03 | 0 | 0.02 | 0.58 | 0 | 0 | 0 |
| 1.65 | 3.51 | 0.33 | 0.02 | 0.05 | 0.01 | 0.26 | 2.14 | 0 | 0 | 0 |
| 1.75 | 2.06 | 0.49 | 0.05 | 0.07 | 0.04 | 0.96 | 4.17 | 0 | 0 | 0 |
| 1.85 | 1.25 | 0.72 | 0.07 | 0.10 | 0.12 | 1.96 | 4.70 | 0 | 0 | 0 |
| 1.95 | 0.63 | 0.96 | 0.10 | 0.14 | 0.32 | 2.18 | 3.89 | 0 | 0 | 0 |
| 2.05 | 0.62 | 1.05 | 0.18 | 0.19 | 0.56 | 2.20 | 3.00 | 0 | 0 | 0 |
| 2.15 | 0.63 | 1.17 | 0.20 | 0.27 | 0.90 | 1.99 | 1.97 | 0 | 0 | 0 |
| 2.25 | 0.68 | 1.26 | 0.33 | 0.24 | 1.13 | 1.64 | 1.42 | 0 | 0 | 0 |
| 2.35 | 0.76 | 1.22 | 0.45 | 0.34 | 1.34 | 1.26 | 1.04 | 0 | 0 | 0 |
| 2.45 | 0.76 | 1.26 | 0.56 | 0.44 | 1.52 | 1.01 | 0.81 | 0 | 0.01 | 0.03 |
| 2.55 | 0.85 | 1.20 | 0.59 | 0.43 | 1.57 | 0.86 | 0.66 | 0.02 | 0.02 | 0.09 |
| 2.65 | 0.83 | 1.24 | 0.61 | 0.48 | 1.58 | 0.76 | 0.55 | 0.08 | 0.11 | 0.26 |
| 2.75 | 0.82 | 1.23 | 0.80 | 0.59 | 1.50 | 0.65 | 0.51 | 0.18 | 0.26 | 0.49 |
| 2.85 | 0.89 | 1.07 | 0.81 | 0.68 | 1.44 | 0.65 | 0.47 | 0.31 | 0.41 | 1.00 |
| 2.95 | 0.92 | 1.00 | 0.91 | 0.74 | 1.31 | 0.62 | 0.46 | 0.75 | 0.72 | 1.36 |
| 3.05 | 0.98 | 0.93 | 1.06 | 0.83 | 1.23 | 0.59 | 0.49 | 0.68 | 1.09 | 1.89 |
| 3.15 | 1.04 | 0.84 | 1.07 | 0.90 | 1.23 | 0.62 | 0.50 | 1.06 | 1.51 | 2.29 |
| 3.25 | 1.04 | 0.77 | 1.16 | 1.04 | 1.14 | 0.62 | 0.57 | 1.44 | 1.72 | 2.54 |
| 3.35 | 1.06 | 0.76 | 1.22 | 1.07 | 1.09 | 0.68 | 0.60 | 1.58 | 1.81 | 2.44 |
| 3.45 | 1.00 | 0.76 | 1.16 | 1.14 | 1.06 | 0.68 | 0.70 | 1.93 | 1.91 | 2.36 |
| 3.55 | 1.14 | 0.75 | 1.21 | 1.29 | 1.05 | 0.73 | 0.79 | 1.67 | 1.90 | 2.10 |
| 3.65 | 1.13 | 0.79 | 1.32 | 1.27 | 1.00 | 0.82 | 0.86 | 1.68 | 1.78 | 1.75 |
| 3.75 | 1.14 | 0.82 | 1.30 | 1.33 | 0.95 | 0.86 | 0.98 | 1.89 | 1.56 | 1.51 |
| 3.85 | 1.17 | 0.87 | 1.29 | 1.37 | 0.93 | 0.89 | 1.12 | 1.80 | 1.38 | 1.21 |
| 3.95 | 1.29 | 0.85 | 1.31 | 1.30 | 0.89 | 0.93 | 1.15 | 1.47 | 1.30 | 0.99 |
| 4.05 | 1.18 | 0.90 | 1.33 | 1.28 | 0.88 | 1.03 | 1.23 | 1.43 | 1.10 | 0.89 |
| 4.15 | 1.08 | 0.95 | 1.26 | 1.21 | 0.85 | 1.06 | 1.25 | 1.27 | 0.96 | 0.80 |
| 4.25 | 1.16 | 0.97 | 1.28 | 1.10 | 0.87 | 1.07 | 1.26 | 1.27 | 0.89 | 0.70 |
| 4.35 | 1.13 | 1.01 | 1.20 | 1.04 | 0.86 | 1.11 | 1.25 | 1.05 | 0.83 | 0.63 |
| 4.45 | 1.13 | 1.04 | 1.20 | 1.05 | 0.87 | 1.11 | 1.21 | 0.96 | 0.79 | 0.64 |
| 4.55 | 1.16 | 1.04 | 1.13 | 0.98 | 0.89 | 1.16 | 1.24 | 0.92 | 0.70 | 0.59 |
| 4.65 | 1.07 | 1.07 | 0.99 | 0.87 | 0.92 | 1.13 | 1.21 | 0.78 | 0.66 | 0.63 |
| 4.75 | 1.03 | 1.07 | 1.01 | 0.85 | 0.98 | 1.16 | 1.16 | 0.89 | 0.69 | 0.60 |
| 4.85 | 1.02 | 1.10 | 0.98 | 0.81 | 1.00 | 1.12 | 1.11 | 0.80 | 0.66 | 0.65 |
| 4.95 | 1.03 | 1.07 | 0.89 | 0.82 | 1.01 | 1.12 | 1.11 | 0.81 | 0.69 | 0.67 |
| 5.05 | 0.96 | 1.06 | 0.86 | 0.78 | 1.03 | 1.09 | 1.08 | 0.76 | 0.72 | 0.74 |
| 5.15 | 0.91 | 1.07 | 0.88 | 0.79 | 1.05 | 1.02 | 1.03 | 0.92 | 0.75 | 0.79 |
| 5.25 | 0.93 | 1.06 | 0.93 | 0.82 | 1.06 | 1.05 | 1.01 | 0.80 | 0.78 | 0.81 |
| 5.35 | 0.96 | 1.06 | 0.88 | 0.84 | 1.05 | 0.98 | 0.96 | 0.87 | 0.80 | 0.95 |
| 5.45 | 0.91 | 1.02 | 0.86 | 0.86 | 1.06 | 0.99 | 0.93 | 0.83 | 0.86 | 0.99 |
| 5.55 | 0.95 | 1.02 | 0.88 | 0.88 | 1.05 | 0.99 | 0.91 | 0.87 | 0.92 | 1.06 |
| 5.65 | 0.93 | 0.99 | 0.92 | 0.92 | 1.05 | 0.95 | 0.89 | 0.92 | 1.00 | 1.15 |
| 5.75 | 0.98 | 1.00 | 0.94 | 0.97 | 1.06 | 0.93 | 0.89 | 0.91 | 1.03 | 1.22 |
| 5.85 | 0.94 | 0.96 | 0.96 | 0.97 | 1.07 | 0.93 | 0.87 | 0.87 | 1.08 | 1.16 |
| 5.95 | 0.96 | 0.97 | 0.92 | 1.01 | 1.05 | 0.92 | 0.88 | 1.05 | 1.12 | 1.23 |

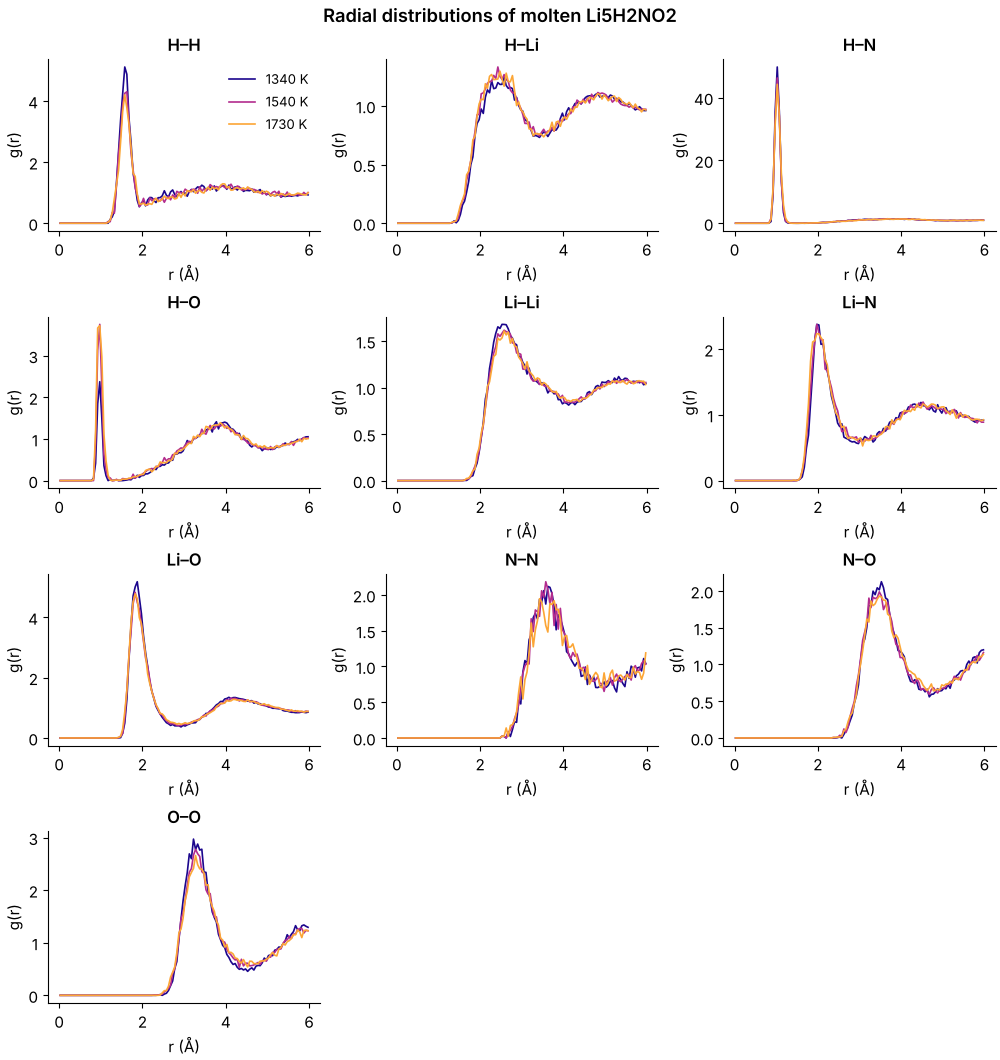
The radial distribution of each pair of elements in molten Li5H2NO2, at 1340, 1540 and 1730 K.

The number of neighbours is the integral of 4πr²ρ g(r) out to the minimum after the first peak, on the finer steps. A peak under 0.8 doesn't count, and a pair is left out unless g(r), smoothed, then falls to under 1 and under 0.6 of the peak within the range gathered.

| T (K) | Pair | Peak (Å) | Height | Minimum (Å) | Of the second round the first | Of the first round the second |
| --- | --- | --- | --- | --- | --- | --- |
| 1340 | H–H | 1.58 | 5.1 | 2.00 | 1.00 | 1.00 |
| 1540 | H–H | 1.62 | 4.3 | 2.05 | 0.94 | 0.94 |
| 1730 | H–H | 1.58 | 4.2 | 2.10 | 0.91 | 0.91 |
| 1340 | H–N | 1.03 | 49.7 | 1.55 | 0.93 | 1.85 |
| 1540 | H–N | 1.03 | 46.2 | 1.55 | 0.88 | 1.76 |
| 1730 | H–N | 1.03 | 44.2 | 1.50 | 0.86 | 1.72 |
| 1340 | H–O | 0.98 | 2.4 | 1.50 | 0.08 | 0.08 |
| 1540 | H–O | 0.98 | 3.8 | 1.40 | 0.12 | 0.12 |
| 1730 | H–O | 0.98 | 3.7 | 1.35 | 0.14 | 0.14 |
| 1340 | Li–Li | 2.53 | 1.7 | 4.15 | 13.82 | 13.82 |
| 1540 | Li–Li | 2.58 | 1.6 | 4.15 | 13.50 | 13.50 |
| 1730 | Li–Li | 2.58 | 1.6 | 4.20 | 13.35 | 13.35 |
| 1340 | Li–N | 1.98 | 2.4 | 2.95 | 0.90 | 4.49 |
| 1540 | Li–N | 1.98 | 2.4 | 3.10 | 1.03 | 5.16 |
| 1730 | Li–N | 1.98 | 2.2 | 3.10 | 0.99 | 4.96 |
| 1340 | Li–O | 1.88 | 5.2 | 2.95 | 2.53 | 6.31 |
| 1540 | Li–O | 1.83 | 4.8 | 2.90 | 2.40 | 6.00 |
| 1730 | Li–O | 1.83 | 4.8 | 2.95 | 2.37 | 5.93 |
| 1340 | N–N | 3.62 | 2.1 | 4.90 | 4.50 | 4.50 |
| 1540 | N–N | 3.58 | 2.2 | 5.00 | 4.73 | 4.73 |
| 1730 | N–N | 3.78 | 1.9 | 4.95 | 4.32 | 4.32 |
| 1340 | N–O | 3.53 | 2.1 | 4.75 | 7.57 | 3.79 |
| 1540 | N–O | 3.48 | 2.0 | 4.70 | 7.25 | 3.62 |
| 1730 | N–O | 3.48 | 1.9 | 4.85 | 7.53 | 3.76 |
| 1340 | O–O | 3.23 | 3.0 | 4.55 | 7.56 | 7.56 |
| 1540 | O–O | 3.28 | 2.8 | 4.65 | 7.74 | 7.74 |
| 1730 | O–O | 3.28 | 2.7 | 4.55 | 7.11 | 7.11 |

## Diffusion

The mean squared displacement of H, in Å²:

| Time (ps) | 1340 K | 1540 K | 1730 K |
| --- | --- | --- | --- |
| 0.1 | 1.89 | 2.15 | 2.38 |
| 0.2 | 2.74 | 3.17 | 3.62 |
| 0.3 | 3.33 | 3.91 | 4.59 |
| 0.5 | 4.23 | 5.18 | 6.23 |
| 0.7 | 5.00 | 6.40 | 7.80 |
| 1.1 | 6.37 | 8.68 | 10.97 |
| 1.7 | 8.31 | 12.11 | 15.65 |
| 2.5 | 10.79 | 16.44 | 21.79 |
| 3.8 | 15.02 | 23.49 | 31.20 |
| 5.0 | 18.54 | 30.13 | 38.93 |
| 6.2 | 22.19 | 36.94 | 46.66 |
| 7.5 | 25.95 | 44.11 | 56.75 |
| 8.8 | 30.20 | 51.37 | 66.28 |
| 10.0 | 33.60 | 56.55 | 76.61 |

The mean squared displacement of Li, in Å²:

| Time (ps) | 1340 K | 1540 K | 1730 K |
| --- | --- | --- | --- |
| 0.1 | 0.92 | 1.18 | 1.35 |
| 0.2 | 1.64 | 2.22 | 2.61 |
| 0.3 | 2.29 | 3.20 | 3.80 |
| 0.5 | 3.51 | 5.06 | 6.14 |
| 0.7 | 4.68 | 6.87 | 8.48 |
| 1.1 | 7.02 | 10.44 | 13.10 |
| 1.7 | 10.43 | 15.78 | 20.16 |
| 2.5 | 14.91 | 22.77 | 29.59 |
| 3.8 | 21.84 | 34.19 | 45.10 |
| 5.0 | 28.32 | 44.51 | 60.32 |
| 6.2 | 34.80 | 54.55 | 74.86 |
| 7.5 | 41.88 | 65.62 | 91.70 |
| 8.8 | 48.63 | 76.93 | 107.37 |
| 10.0 | 54.61 | 86.54 | 123.60 |

The mean squared displacement of N, in Å²:

| Time (ps) | 1340 K | 1540 K | 1730 K |
| --- | --- | --- | --- |
| 0.1 | 0.78 | 0.90 | 1.04 |
| 0.2 | 1.36 | 1.61 | 1.97 |
| 0.3 | 1.81 | 2.21 | 2.77 |
| 0.5 | 2.57 | 3.33 | 4.24 |
| 0.7 | 3.28 | 4.44 | 5.71 |
| 1.1 | 4.60 | 6.56 | 8.57 |
| 1.7 | 6.52 | 9.70 | 12.81 |
| 2.5 | 9.08 | 13.70 | 18.39 |
| 3.8 | 13.17 | 20.31 | 26.56 |
| 5.0 | 16.84 | 26.11 | 33.32 |
| 6.2 | 20.42 | 32.27 | 39.59 |
| 7.5 | 24.08 | 38.37 | 48.82 |
| 8.8 | 28.07 | 44.95 | 56.86 |
| 10.0 | 31.96 | 49.73 | 66.28 |

The mean squared displacement of O, in Å²:

| Time (ps) | 1340 K | 1540 K | 1730 K |
| --- | --- | --- | --- |
| 0.1 | 0.45 | 0.58 | 0.70 |
| 0.2 | 0.78 | 1.05 | 1.34 |
| 0.3 | 1.04 | 1.46 | 1.94 |
| 0.5 | 1.50 | 2.24 | 3.08 |
| 0.7 | 1.93 | 3.01 | 4.21 |
| 1.1 | 2.75 | 4.56 | 6.49 |
| 1.7 | 3.96 | 6.88 | 9.89 |
| 2.5 | 5.44 | 9.90 | 14.36 |
| 3.8 | 7.71 | 14.79 | 21.54 |
| 5.0 | 9.80 | 19.06 | 28.14 |
| 6.2 | 11.91 | 23.48 | 34.71 |
| 7.5 | 14.41 | 28.31 | 41.70 |
| 8.8 | 16.77 | 33.40 | 49.04 |
| 10.0 | 19.18 | 37.86 | 56.87 |

D is a sixth of the slope between a tenth and four tenths of the run, with an error from resampling the atoms. The table has it in 10⁻⁵ cm²/s, which is a tenth of an Å²/ps.

| Element | 1340 K | 1540 K | 1730 K |
| --- | --- | --- | --- |
| H | 5.06 ± 0.57 | 9.05 ± 0.65 | 12.02 ± 1.02 |
| Li | 8.87 ± 0.40 | 14.19 ± 0.69 | 20.85 ± 1.13 |
| N | 5.03 ± 0.68 | 8.08 ± 0.80 | 10.47 ± 1.21 |
| O | 3.05 ± 0.26 | 6.21 ± 0.54 | 9.34 ± 0.62 |

## Viscosity

The viscosity is V/kT times the integral of a shear stress's correlation with itself. Five independent shear stresses were followed, each in two halves of the run, and the error is the standard error of those ten. The table has the integral in mPa s against its upper limit.

| Limit (ps) | 1340 K | 1540 K | 1730 K |
| --- | --- | --- | --- |
| 0.2 | 1.08 ± 0.10 | 1.00 ± 0.10 | 0.91 ± 0.07 |
| 0.4 | 1.28 ± 0.15 | 1.00 ± 0.11 | 0.92 ± 0.12 |
| 0.6 | 1.40 ± 0.21 | 1.00 ± 0.17 | 0.87 ± 0.12 |
| 0.8 | 1.49 ± 0.25 | 1.12 ± 0.20 | 0.81 ± 0.12 |
| 1.0 | 1.46 ± 0.24 | 1.16 ± 0.21 | 0.68 ± 0.12 |
| 1.2 | 1.21 ± 0.24 | 1.15 ± 0.23 | 0.61 ± 0.12 |
| 1.4 | 1.15 ± 0.26 | 1.15 ± 0.28 | 0.74 ± 0.12 |
| 1.6 | 1.08 ± 0.22 | 1.02 ± 0.34 | 0.78 ± 0.16 |
| 1.8 | 1.01 ± 0.24 | 1.19 ± 0.33 | 0.76 ± 0.17 |
| 2.0 | 0.94 ± 0.28 | 1.19 ± 0.34 | 0.83 ± 0.21 |
| 2.2 | 0.96 ± 0.28 | 1.24 ± 0.35 | 0.88 ± 0.20 |
| 2.4 | 0.96 ± 0.34 | 1.28 ± 0.41 | 0.77 ± 0.19 |
| 2.6 | 1.05 ± 0.35 | 1.44 ± 0.43 | 0.60 ± 0.17 |
| 2.8 | 1.16 ± 0.36 | 1.43 ± 0.46 | 0.49 ± 0.16 |
| 3.0 | 1.25 ± 0.37 | 1.38 ± 0.51 | 0.51 ± 0.21 |
| 3.2 | 1.31 ± 0.44 | 1.42 ± 0.50 | 0.54 ± 0.21 |
| 3.4 | 1.24 ± 0.43 | 1.38 ± 0.49 | 0.73 ± 0.18 |
| 3.6 | 1.27 ± 0.47 | 1.48 ± 0.51 | 0.76 ± 0.18 |
| 3.8 | 1.19 ± 0.45 | 1.54 ± 0.51 | 0.71 ± 0.16 |
| 4.0 | 1.07 ± 0.46 | 1.51 ± 0.49 | 0.57 ± 0.15 |

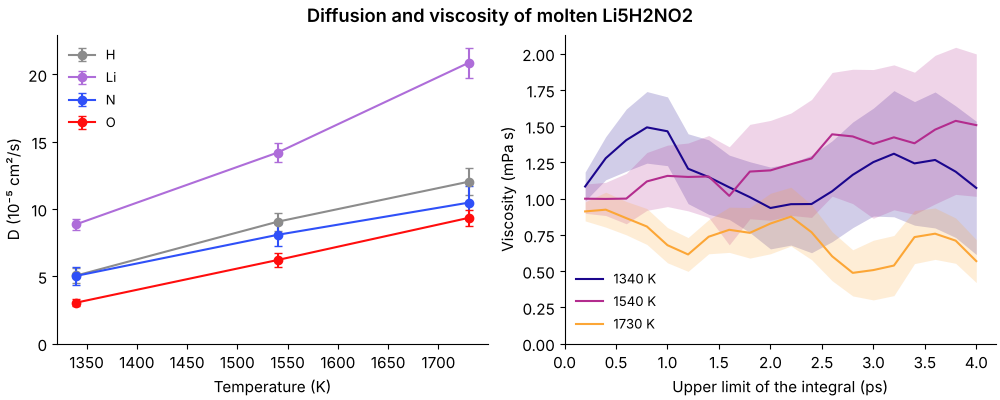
Each element's diffusion coefficient in molten Li5H2NO2 against temperature (left), and the Green–Kubo integral of its shear stress with its standard error (right). Its noise grows with the limit, so a viscosity is read from the first stretch that rises by under 15%, if there is one, and leaves out any later drift.

Noise grows with the limit, so the value taken is the mean over the first stretch, from 0.6, 1, 1.4 or 2 ps to twice that, in which the integral rises by under 15%. Half that stretch's change is added to its error in quadrature. Failing such a stretch the last is used, and gives only a lower limit if the rise is larger than the error. At 1340 K it is 1.39 ± 0.25 mPa s, from 0.6 to 1.2 ps. At 1540 K it is 1.11 ± 0.22 mPa s, from 0.6 to 1.2 ps. At 1730 K it is 0.74 ± 0.17 mPa s, from 0.6 to 1.2 ps.
